# Thermoelectric transport: HgXe2F6, polymorph S2

The bands are VASP's, in r²SCAN, with a Hubbard U where the polymorph has one.

The nominal charges in HgXe2F6 are Hg +2, Xe +2 and F -1.

## Thermoelectric transport in HgXe2F6 (S2)

The values are those of state S2, which stands for the polymorph. The bands, and any rates of scattering, are those of the calculation of the carriers.

### From the bands alone

The Seebeck coefficient S is the mean entropy that a carrier takes with it, over its charge. It depends on how the time between collisions changes with energy, and not on its size, so with few carriers, all of one kind, the bands nearly settle it. Rigid bands are filled to each doping. Two simple models show how much it hangs on the scattering: one time for all carriers, and a rate in proportion to the density of states, as sound waves give. σ/τ is the conductivity for each second of that one time. A mean S is tr(σS)/tr σ, in which each direction counts by its conductivity, so off-diagonal terms can put it outside the three entries shown. The second model's rate can turn the sign of S, which is that model's doing and no prediction. Where heat excites about as many carriers as the doping gives, electrons and holes cancel in S, which then hangs on the gap and on the ratio of their times.

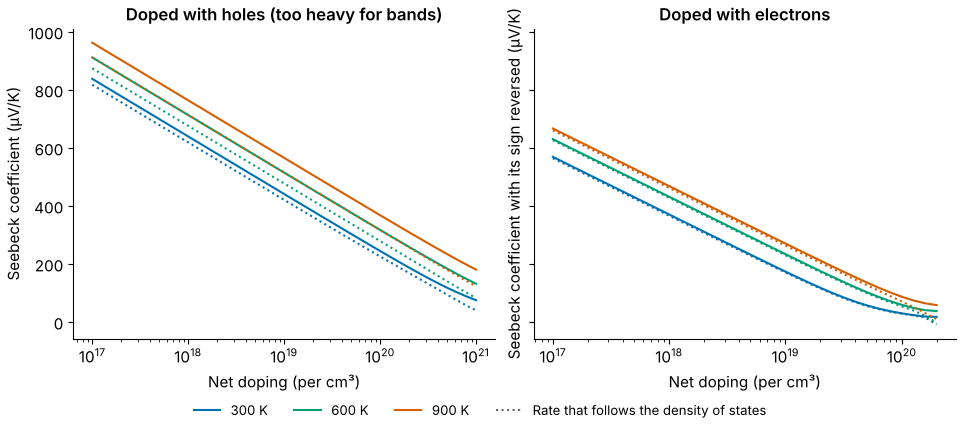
The Seebeck coefficient of HgXe2F6 (S2) from its bands alone, for grains side by side. Solid lines give every carrier the same time between collisions, and dotted ones a rate of scattering in proportion to the density of states. Where the carriers are too heavy for bands, the values are only formal.

With holes, which are too heavy for band transport, so that these are formal values, BoltzTraP2's sums give the following, with S in μV/K:

| T (K) | Net doping per cm³ | Fermi level into the band (eV) | S xx | S yy | S zz | Mean S | Mean S in the second model | σ/τ (S/(m s)) |
| --- | --- | --- | --- | --- | --- | --- | --- | --- |
| 300 | 10¹⁷ | −0.195 | +832 | +844 | +865 | +838 | +817 | 3.11×10¹⁴ |
| 300 | 3×10¹⁷ | −0.166 | +737 | +750 | +770 | +743 | +723 | 9.33×10¹⁴ |
| 300 | 10¹⁸ | −0.135 | +633 | +646 | +667 | +639 | +619 | 3.11×10¹⁵ |
| 300 | 3×10¹⁸ | −0.107 | +539 | +551 | +573 | +545 | +524 | 9.33×10¹⁵ |
| 300 | 10¹⁹ | −0.075 | +435 | +448 | +472 | +441 | +421 | 3.11×10¹⁶ |
| 300 | 3×10¹⁹ | −0.045 | +341 | +354 | +385 | +347 | +327 | 9.31×10¹⁶ |
| 300 | 10²⁰ | −0.010 | +238 | +252 | +314 | +245 | +226 | 3.09×10¹⁷ |
| 300 | 3×10²⁰ | +0.031 | +147 | +164 | +353 | +156 | +136 | 9.21×10¹⁷ |
| 300 | 10²¹ | +0.109 | +64 | +84 | +583 | +75 | +40 | 3.03×10¹⁸ |
| 600 | 10¹⁷ | −0.435 | +901 | +921 | +1328 | +911 | +874 | 2.90×10¹⁴ |
| 600 | 3×10¹⁷ | −0.379 | +807 | +826 | +1233 | +817 | +780 | 8.69×10¹⁴ |
| 600 | 10¹⁸ | −0.316 | +703 | +723 | +1129 | +713 | +676 | 2.90×10¹⁵ |
| 600 | 3×10¹⁸ | −0.259 | +608 | +628 | +1034 | +618 | +581 | 8.69×10¹⁵ |
| 600 | 10¹⁹ | −0.197 | +504 | +524 | +930 | +515 | +477 | 2.89×10¹⁶ |
| 600 | 3×10¹⁹ | −0.139 | +410 | +430 | +834 | +420 | +383 | 8.67×10¹⁶ |
| 600 | 10²⁰ | −0.073 | +307 | +327 | +727 | +317 | +279 | 2.88×10¹⁷ |
| 600 | 3×10²⁰ | −0.007 | +215 | +234 | +620 | +225 | +184 | 8.50×10¹⁷ |
| 600 | 10²¹ | +0.086 | +123 | +138 | +469 | +132 | +82 | 2.64×10¹⁸ |
| 900 | 10¹⁷ | −0.699 | +958 | +966 | +1233 | +962 | +912 | 2.55×10¹⁴ |
| 900 | 3×10¹⁷ | −0.614 | +864 | +871 | +1138 | +868 | +817 | 7.64×10¹⁴ |
| 900 | 10¹⁸ | −0.521 | +760 | +767 | +1034 | +764 | +714 | 2.54×10¹⁵ |
| 900 | 3×10¹⁸ | −0.435 | +665 | +672 | +940 | +669 | +619 | 7.63×10¹⁵ |
| 900 | 10¹⁹ | −0.342 | +562 | +569 | +836 | +566 | +515 | 2.54×10¹⁶ |
| 900 | 3×10¹⁹ | −0.256 | +467 | +474 | +740 | +471 | +421 | 7.62×10¹⁶ |
| 900 | 10²⁰ | −0.160 | +365 | +371 | +634 | +368 | +317 | 2.52×10¹⁷ |
| 900 | 3×10²⁰ | −0.068 | +273 | +278 | +532 | +276 | +223 | 7.43×10¹⁷ |
| 900 | 10²¹ | +0.048 | +182 | +179 | +405 | +180 | +123 | 2.31×10¹⁸ |

With four different tenths of the k-points left out of the fit, the mean S at 300 K and 10¹⁹ holes per cm³ is +441.2, +441.1, +442.2 and +441.2.

With electrons, BoltzTraP2's sums give the following, with S in μV/K:

| T (K) | Net doping per cm³ | Fermi level into the band (eV) | S xx | S yy | S zz | Mean S | Mean S in the second model | σ/τ (S/(m s)) |
| --- | --- | --- | --- | --- | --- | --- | --- | --- |
| 300 | 10¹⁷ | −0.119 | −569 | −569 | −417 | −569 | −564 | 3.40×10¹⁵ |
| 300 | 3×10¹⁷ | −0.090 | −475 | −474 | −322 | −474 | −470 | 1.02×10¹⁶ |
| 300 | 10¹⁸ | −0.058 | −371 | −370 | −216 | −371 | −366 | 3.40×10¹⁶ |
| 300 | 3×10¹⁸ | −0.027 | −276 | −276 | −114 | −276 | −272 | 1.02×10¹⁷ |
| 300 | 10¹⁹ | +0.014 | −174 | −173 | +15 | −174 | −171 | 3.37×10¹⁷ |
| 300 | 3×10¹⁹ | +0.074 | −88 | −88 | +199 | −88 | −86 | 9.93×10¹⁷ |
| 300 | 10²⁰ | +0.245 | −29 | −31 | −183 | −30 | −29 | 3.19×10¹⁸ |
| 600 | 10¹⁷ | −0.275 | −630 | −630 | −485 | −630 | −626 | 3.32×10¹⁵ |
| 600 | 3×10¹⁷ | −0.218 | −535 | −536 | −390 | −535 | −532 | 9.97×10¹⁵ |
| 600 | 10¹⁸ | −0.155 | −431 | −432 | −286 | −432 | −428 | 3.32×10¹⁶ |
| 600 | 3×10¹⁸ | −0.095 | −337 | −337 | −190 | −337 | −333 | 9.95×10¹⁶ |
| 600 | 10¹⁹ | −0.024 | −234 | −234 | −88 | −234 | −230 | 3.31×10¹⁷ |
| 600 | 3×10¹⁹ | +0.061 | −142 | −143 | −100 | −142 | −139 | 9.81×10¹⁷ |
| 600 | 10²⁰ | +0.243 | −58 | −61 | −1272 | −59 | −54 | 3.17×10¹⁸ |
| 900 | 10¹⁷ | −0.445 | −666 | −668 | −1538 | −667 | −660 | 3.27×10¹⁵ |
| 900 | 3×10¹⁷ | −0.359 | −571 | −573 | −1444 | −572 | −566 | 9.81×10¹⁵ |
| 900 | 10¹⁸ | −0.265 | −467 | −469 | −1345 | −468 | −462 | 3.27×10¹⁶ |
| 900 | 3×10¹⁸ | −0.178 | −373 | −375 | −1261 | −374 | −367 | 9.80×10¹⁶ |
| 900 | 10¹⁹ | −0.075 | −269 | −272 | −1187 | −270 | −264 | 3.26×10¹⁷ |
| 900 | 3×10¹⁹ | +0.037 | −176 | −179 | −1120 | −177 | −170 | 9.70×10¹⁷ |
| 900 | 10²⁰ | +0.237 | −85 | −89 | −924 | −87 | −71 | 3.15×10¹⁸ |

With four different tenths of the k-points left out of the fit, the mean S at 300 K and 10¹⁹ electrons per cm³ is −173.7, −173.7, −173.7 and −173.7.

### Limits

The error bar on a Seebeck coefficient from the bands alone is its largest change when a tenth of the k-points is left out of the fit. That covers the sampling alone, and not the functional or the model. Along [0 0 1] the electrons' mass is over 3, so their motion that way would be by hopping, and band transport's values along it aren't to be believed. Two of the holes' bands meet within 0.1 eV of the edge. The series rounds such a crossing, which can move the mass by more than its error bar. Spin–orbit coupling is left out of S2, though heavy elements make up much of a band edge in the run that relaxed the cell, so that side's mass is uncertain. No power factor is given for holes. The holes' conductivity mass is over 3 electron masses, so they would go only about an atomic spacing between collisions, and band transport doesn't describe them. No power factor is given for electrons. It would need the static permittivity and the elastic constants of this cell from DFT. The holes are so heavy that they may hop, and the Seebeck coefficient of a band then doesn't apply. The bands are taken as rigid, and as they are at 0 K. Whether the crystal can be doped so far, or survives these temperatures, isn't decided here.
